# Inelastic neutron scattering: LuTa3SeBr22, polymorph S1

The nominal charges in LuTa3SeBr22 are Lu +3, Ta +5, Se +4 and Br -1.

The phonons here are calculated in the learned interatomic potential that was used for the structure search.

A neutron that creates a phonon loses that phonon's energy, so the scattering at each momentum transfer Q maps the spectrum. For one mode of angular frequency ω and eigenvector e, the strength is |Σ b·exp(−Q·U·Q/2)·(Q·e)/√m|²·(n + 1)·ħ/(2ω). Σ runs over the primitive cell's N atoms, b is the natural element's coherent scattering length in pymatgen's table, U the atom's mean square displacement, m its mass and n the mode's occupation. The dynamical matrix is taken at Q with the atoms' positions in its phases, so e already holds the phase factor through which the atoms interfere. S(Q, E) is the sum of the strengths in an energy bin, averaged over the directions of Q, and divided by N and by the bin's width. Modes under 0.1 THz are left out.

## Polymorph S1

The phonons are the learned potential's, from a supercell of 1323 atoms. In each of 40 shells of Q, 0.25 1/Å thick, 100 vectors were drawn at random. The table gives S(Q, E) in thousandths of fm² per meV and atom, averaged over ranges of Q in 1/Å. Empty rows are skipped. Below the optical modes the scattering comes from few of the vectors, and is the least sure. Warming fills the low modes, but its thermal factor also weakens every one-phonon line, so the warm spectrum can lie under the cold one at high energies.

| Energy (meV) | 20 K, Q 0 to 2 | 20 K, Q 2 to 4 | 20 K, Q 4 to 6 | 20 K, Q 6 to 8 | 20 K, Q 8 to 10 | 300 K, Q 2 to 10 |
| --- | --- | --- | --- | --- | --- | --- |
| 0.0 to 0.9 | 1.0 | 15.3 | 85.3 | 162.4 | 131.7 | 414.7 |
| 0.9 to 1.8 | 2.5 | 52.6 | 137.5 | 301.1 | 363.1 | 735.2 |
| 1.8 to 2.7 | 5.9 | 110.4 | 206.2 | 518.4 | 597.0 | 1002.7 |
| 2.7 to 3.7 | 13.6 | 129.0 | 399.5 | 603.1 | 946.1 | 1201.2 |
| 3.7 to 4.6 | 15.0 | 148.6 | 359.4 | 585.6 | 945.9 | 978.1 |
| 4.6 to 5.5 | 15.0 | 129.5 | 331.4 | 529.3 | 852.0 | 729.1 |
| 5.5 to 6.4 | 11.2 | 94.8 | 242.1 | 420.8 | 603.4 | 467.5 |
| 6.4 to 7.3 | 8.9 | 72.6 | 173.3 | 335.7 | 464.0 | 304.7 |
| 7.3 to 8.2 | 7.0 | 55.6 | 140.6 | 260.2 | 379.4 | 237.4 |
| 8.2 to 9.2 | 6.3 | 47.4 | 118.7 | 220.8 | 302.6 | 182.2 |
| 9.2 to 10.1 | 7.5 | 59.5 | 153.7 | 274.2 | 407.7 | 210.2 |
| 10.1 to 11.0 | 7.2 | 55.8 | 144.2 | 271.5 | 380.9 | 192.1 |
| 11.0 to 11.9 | 3.6 | 31.4 | 83.6 | 146.0 | 229.7 | 104.9 |
| 11.9 to 12.8 | 3.3 | 31.2 | 76.8 | 133.3 | 192.4 | 89.6 |
| 12.8 to 13.7 | 4.7 | 39.2 | 95.6 | 177.7 | 262.8 | 104.7 |
| 13.7 to 14.6 | 7.3 | 51.9 | 135.2 | 245.0 | 359.1 | 134.9 |
| 14.6 to 15.6 | 3.3 | 17.7 | 47.1 | 77.7 | 126.7 | 50.6 |
| 15.6 to 16.5 | 3.9 | 26.0 | 61.6 | 110.2 | 166.2 | 69.1 |
| 16.5 to 17.4 | 2.1 | 14.3 | 36.7 | 66.2 | 101.6 | 41.7 |
| 17.4 to 18.3 | 1.0 | 8.1 | 20.0 | 33.3 | 55.2 | 22.2 |
| 18.3 to 19.2 | 3.5 | 24.3 | 55.8 | 103.3 | 168.2 | 62.8 |
| 19.2 to 20.1 | 2.2 | 14.2 | 37.9 | 70.7 | 101.4 | 40.0 |
| 20.1 to 21.1 | 1.5 | 10.5 | 24.4 | 40.2 | 70.5 | 25.4 |
| 21.1 to 22.0 | 2.1 | 11.1 | 28.8 | 54.9 | 82.3 | 29.5 |
| 22.0 to 22.9 | 1.1 | 5.3 | 14.3 | 24.4 | 39.9 | 13.7 |
| 22.9 to 23.8 | 1.3 | 5.4 | 14.6 | 27.7 | 43.3 | 14.4 |
| 26.6 to 27.5 | 1.3 | 8.5 | 21.0 | 39.2 | 58.2 | 17.5 |
| 27.5 to 28.4 | 2.3 | 11.9 | 32.6 | 60.8 | 85.1 | 26.0 |
| 28.4 to 29.3 | 0.5 | 1.8 | 5.1 | 11.1 | 16.1 | 4.4 |
| 29.3 to 30.2 | 0.7 | 2.4 | 7.8 | 16.6 | 25.7 | 6.2 |
| 30.2 to 31.1 | 1.7 | 7.2 | 20.4 | 40.3 | 57.0 | 15.9 |
| 31.1 to 32.0 | 2.8 | 11.1 | 35.2 | 67.2 | 98.1 | 26.3 |
| 32.0 to 33.0 | 2.1 | 8.5 | 24.0 | 43.0 | 57.5 | 16.6 |
| 33.0 to 33.9 | 1.7 | 6.9 | 18.8 | 33.9 | 53.3 | 13.4 |
| 33.9 to 34.8 | 0.5 | 2.2 | 7.1 | 13.1 | 20.5 | 4.9 |
| 34.8 to 35.7 | 0.1 | 0.4 | 1.1 | 2.0 | 3.3 | 0.8 |

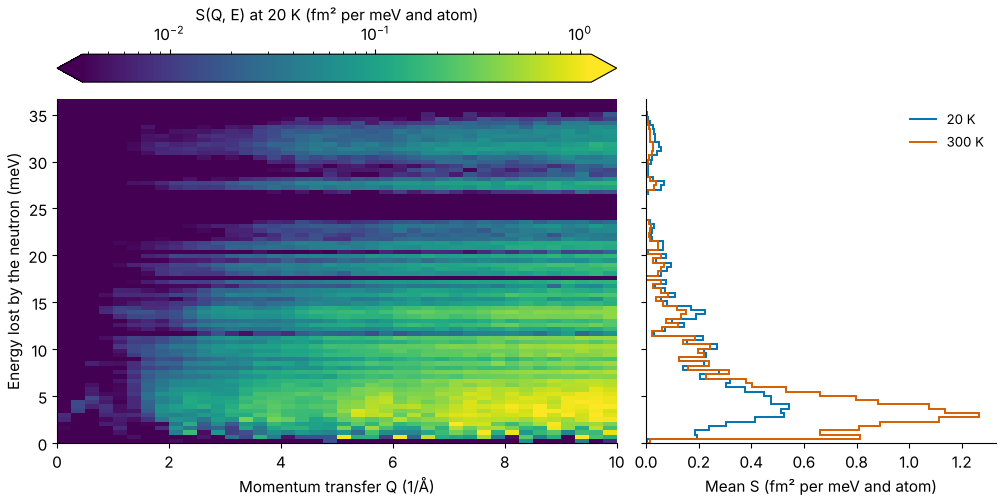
The coherent one-phonon scattering by a powder of S1 at 20 K (left, on a logarithmic scale), and its mean over Q from 2 to 10 1/Å at two temperatures (right). The speckle comes from sampling 100 vectors in each shell of Q.

These are the peaks of the mean spectrum at 20 K. A peak is a bin, 0.46 meV wide, that stands over three combined standard errors above the dip between it and any higher one. The search starts after the first bin that lies wholly above 0.1 THz, and at most the ten highest are listed.

| Energy (meV) | THz | S (fm² per meV and atom) | Standard error of S over ten batches of directions |
| --- | --- | --- | --- |
| 3.9 | 0.94 | 0.5431 | ±0.0139 |
| 7.6 | 1.83 | 0.2783 | ±0.0038 |
| 8.5 | 2.05 | 0.2184 | ±0.0057 |
| 10.3 | 2.49 | 0.2706 | ±0.0050 |
| 11.2 | 2.71 | 0.2169 | ±0.0033 |
| 12.6 | 3.04 | 0.1454 | ±0.0027 |
| 14.0 | 3.38 | 0.2250 | ±0.0041 |
| 15.8 | 3.82 | 0.1084 | ±0.0030 |
| 19.0 | 4.59 | 0.0967 | ±0.0015 |
| 19.9 | 4.82 | 0.0758 | ±0.0014 |

## Limits

As a test, six supercells were drawn from the harmonic phonons' own distribution of displacements, with zero-point motion. This is the rms force that the harmonic constants miss in them, as a share of the whole, at the first of 100, 300 and 600 K where it passes 40%. The test's supercell is smaller than the phonons', and has harmonic constants of its own. A large share need not shift an element's mean frequency much.

| T (K) | All atoms of S1 | Se | Br | Lu | Ta |
| --- | --- | --- | --- | --- | --- |
| 600 | 38% | 30% | 40% | 33% | 36% |

The bars cover the sampling alone. Incoherent scattering, absorption, scattering by several phonons and the modes' widths are left out, as is which Q and E an instrument can reach. With the force constants interpolated between the supercell's own wave vectors, S1 has imaginary modes down to 0.07i THz, which are left out of any sum that meets them. At q = (−1/24, 1/24, 1/8) in the conventional cell's reciprocal axes, interpolation gives 0.07i THz, and a supercell that holds that wave vector gives 0.12 THz. So that mode is an artefact of the interpolation. For Br in S1 40% of the rms force isn't harmonic at 600 K, so that element's motion is rough from there. No separate long-range electric term is added to the phonons, so the splitting of longitudinal from transverse optical modes is missing at Γ and rough near it.
